# Polymorphs under pressure: PtPb3Cl10, polymorph S6

DFT here is VASP in r²SCAN+rVV10.

The nominal charges in PtPb3Cl10 are Pt +4, Pb +2 and Cl -1.

## The polymorphs of PtPb3Cl10 under pressure

Pressure favours the denser polymorph, since its free energy rises at a rate equal to its volume. All are counted from S6, which has the lowest free energy at 300 K among those calculated in DFT, though it need not have the lowest static energy. To first order, one that lies ΔF above it and differs in volume by ΔV overtakes it at P = −ΔF/ΔV, where one GPa times one Å³ is 6.2415 meV. The static energy ΔE gives a second estimate, without vibrations or the orderings' entropy.

No new runs are needed for this. A static energy is that of the polymorph's lowest state, as it was relaxed for the ranking in r²SCAN+rVV10, with no spin–orbit coupling, and a volume is the mean over its states by their shares at 300 K. The free energies are those of the polymorphs' ranking, which adds the learned potential's harmonic vibrations and the orderings' entropy to DFT's energies. A relaxation settles a volume only roughly, so a ΔV within a chosen 0.5%, here 0.133 Å³/atom, is taken to leave the crossing unresolved.

| polymorph | volume (Å³/atom) | ΔV (Å³/atom) | ΔF at 300 K (meV/atom) | static ΔE (meV/atom) | crossing at 300 K (GPa) | static crossing (GPa) |
| --- | --- | --- | --- | --- | --- | --- |
| S6 | 26.601 | 0.000 | 0.00 | 0.00 | — | — |
| S5 | 26.752 | +0.151 | +1.09 | -0.97 | none | already lower |
| S1 | 26.818 | +0.217 | +1.19 | -2.42 | none | already lower |
| S7 | 25.233 | -1.368 | +1.40 | -2.59 | 0.16 | already lower |
| S12 | 26.635 | +0.034 | +1.45 | -0.01 | unresolved | unresolved |
| S2 | 26.803 | +0.202 | +2.64 | -1.26 | none | already lower |
| S13 | 25.555 | -1.046 | +2.78 | -0.38 | 0.43 | already lower |
| S3 | 27.445 | +0.844 | +2.84 | +0.72 | none | none |
| S11 | 26.717 | +0.116 | +2.94 | +1.17 | unresolved | unresolved |
| S4 | 26.847 | +0.246 | +3.22 | -0.94 | none | already lower |
| S35 | 26.392 | -0.209 | +4.60 | +4.79 | 3.53 | 3.67 |
| S39 | 26.163 | -0.438 | +4.81 | +4.01 | 1.76 | 1.47 |
| S20 | 26.983 | +0.382 | +5.35 | +2.20 | none | none |
| S69 | 26.452 | -0.149 | +5.54 | +6.78 | above 5.6 | above 5.6 |
| S46 | 26.512 | -0.089 | +5.59 | +6.31 | unresolved | unresolved |
| S8 | 26.957 | +0.356 | +5.70 | +1.72 | none | none |
| S58 | 26.414 | -0.187 | +6.55 | +6.79 | 5.61 | above 5.6 |
| S157 | 26.396 | -0.205 | +7.48 | +9.24 | above 5.6 | above 5.6 |
| S95 | 26.778 | +0.177 | +8.46 | +10.01 | none | none |
| S125 | 26.869 | +0.268 | +9.23 | +10.48 | none | none |
| S252 | 26.675 | +0.074 | +12.93 | +14.46 | unresolved | unresolved |

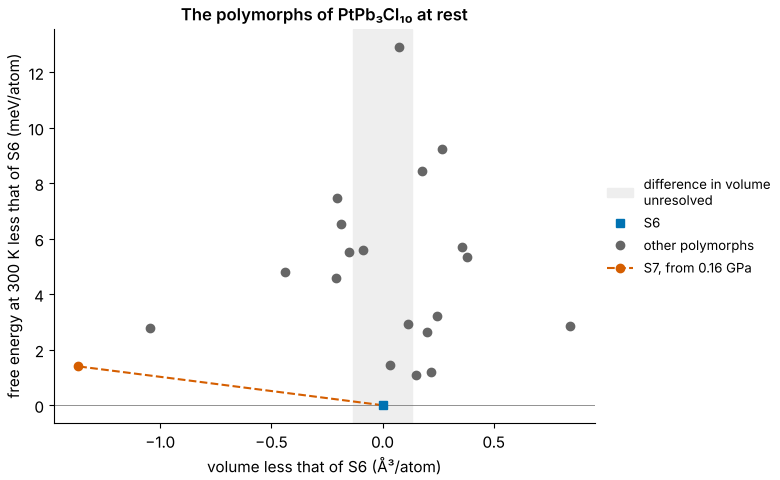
Each polymorph's free energy at 300 K against its static volume, both counted from those of S6. Pressure favours the points to the left. A dashed line leads to each polymorph that takes over, and its steepness is proportional to the pressure at which it does.

First order neglects that two polymorphs may compress differently, so it holds only at a pressure that is small beside the bulk modulus. That of S6 is 28.2 GPa, and the order is followed to a fifth of it, 5.6 GPa. At 300 K, S7 takes over from S6 at 1.40/(1.368 × 6.2415) = 0.16 GPa. Moving their difference in volume by 0.133 either way makes that 0.15 to 0.18 GPa, and each meV per atom of error in their free energies moves it by 0.12 GPa.

### How far to trust it

The thermal terms are the learned potential's and harmonic, which is poor for a polymorph with soft modes, and nothing here measures their error. The volumes are static ones at rest, so thermal expansion is left out. Only polymorphs that were calculated in DFT are compared, so a denser one that is high at rest would be missed, and so would decomposition into other compounds.
